# The orderings of KSe5Br3N4O3 on framework F1

The nominal charges in KSe5Br3N4O3 are K +1, Se +4, Br -1, N -3 and O -2. This lists ways in which its elements can be arranged on one framework, each relaxed, atoms and cell together. These energies come from a learned interatomic potential, not from DFT, and are for static structures at zero pressure.

Framework F1 was taken from state S8. In its cell of 32 atoms, K and Se share sites, which gives 66 arrangements. With the shared sites taken as alike it has space group P1, and 1 symmetry operations map the cell on itself. Symmetry leaves 66 distinct ones, and all were relaxed. In 58 the atoms left the framework as they relaxed.

The mean cell, in Å and degrees: a 7.646, b 11.086, c 11.086, α 100.2, β 98.9, γ 112.1
Its other atoms, in fractional coordinates:
Br 0.949 0.886 0.252
Br 0.923 0.727 0.749
Br 0.700 0.473 0.911
Br 0.315 0.406 0.619
Br 0.176 0.566 0.253
Br 0.473 0.134 0.164
N 0.660 0.659 0.444
N 0.392 0.795 0.655
N 0.327 0.723 0.589
N 0.589 0.557 0.400
N 0.761 0.368 0.516
N 0.469 0.026 0.464
N 0.491 0.943 0.438
N 0.787 0.346 0.601
O 0.234 0.244 0.933
O 0.821 0.203 0.925
O 0.074 0.253 0.336
O 0.860 0.044 0.729
O 0.205 0.054 0.672
O 0.959 0.126 0.505
The shared sites:
1 0.454 0.104 0.837
2 0.142 0.234 0.109
3 0.708 0.972 0.186
4 0.148 0.901 0.934
5 0.003 0.256 0.818
6 0.162 0.203 0.450
7 0.940 0.977 0.596
8 0.366 0.654 0.955
9 0.187 0.747 0.065
10 0.641 0.861 0.959
11 0.672 0.495 0.116
12 0.828 0.386 0.203

Each line gives the elements on the shared sites in that order, the space group before relaxing if it isn't P1, the number of arrangements that symmetry makes the same as this one, the relaxed volume in Å³/atom, and the energy in meV per atom above the lowest state of KSe5Br3N4O3 that the search found. 

Se Se K Se Se K Se Se Se Se Se Se, ×1, 25.90, +103.8, left the framework
Se Se Se Se Se Se Se K Se Se Se K, ×1, 25.49, +24.1, left the framework
K K Se Se Se Se Se Se Se Se Se Se, ×1, 25.62, +1.6
Se Se K Se Se Se Se Se K Se Se Se, ×1, 26.66, +94.3, left the framework
K Se Se Se K Se Se Se Se Se Se Se, ×1, 25.47, +23.9
K Se Se Se Se Se K Se Se Se Se Se, ×1, 25.18, +46.3, left the framework
Se Se Se Se Se K K Se Se Se Se Se, ×1, 25.65, +101.1, left the framework
Se Se Se Se Se Se Se Se Se Se K K, ×1, 26.71, +44.5, left the framework
Se Se Se Se K K Se Se Se Se Se Se, ×1, 26.36, +106.6, left the framework
Se K Se Se Se K Se Se Se Se Se Se, ×1, 26.48, +67.6, left the framework
Se Se Se K Se Se Se Se Se Se Se K, ×1, 25.98, +71.6, left the framework
Se K Se Se Se Se Se Se K Se Se Se, ×1, 25.46, +51.0
K Se K Se Se Se Se Se Se Se Se Se, ×1, 26.08, +79.9, left the framework
Se Se Se Se K Se Se Se K Se Se Se, ×1, 25.95, +105.9, left the framework
Se Se Se Se Se Se Se Se Se K Se K, ×1, 26.25, +66.2, left the framework
Se Se Se Se Se Se K Se K Se Se Se, ×1, 26.16, +89.3, left the framework
Se K Se Se K Se Se Se Se Se Se Se, ×1, 26.03, +24.3, left the framework
Se Se Se K Se Se Se Se Se Se K Se, ×1, 25.66, +92.0, left the framework
Se K Se Se Se Se K Se Se Se Se Se, ×1, 25.21, +26.7
Se Se Se Se K Se K Se Se Se Se Se, ×1, 25.68, +142.3
Se Se Se Se Se K Se Se K Se Se Se, ×1, 25.14, +91.1, left the framework
Se Se Se Se Se Se Se Se Se K K Se, ×1, 25.37, +119.6, left the framework
Se Se Se K Se Se Se Se Se K Se Se, ×1, 24.93, +122.3, left the framework
Se K K Se Se Se Se Se Se Se Se Se, ×1, 25.23, +27.1
Se Se Se K Se Se Se K Se Se Se Se, ×1, 26.25, +65.0, left the framework
Se Se Se Se Se Se Se K Se Se K Se, ×1, 25.57, +50.6, left the framework
Se Se K Se Se Se K Se Se Se Se Se, ×1, 25.56, +43.1, left the framework
Se Se K Se K Se Se Se Se Se Se Se, ×1, 25.62, +69.0, left the framework
K Se Se Se Se Se Se Se K Se Se Se, ×1, 26.02, +50.8, left the framework
K Se Se Se Se K Se Se Se Se Se Se, ×1, 26.67, +28.3, left the framework
Se Se Se Se Se Se Se K Se K Se Se, ×1, 26.85, +71.3, left the framework
Se Se Se Se K Se Se Se Se K Se Se, ×1, 26.47, +101.3, left the framework
Se Se Se Se Se Se Se Se K Se Se K, ×1, 26.63, +56.5, left the framework
Se Se Se Se Se Se K Se Se K Se Se, ×1, 25.03, +112.3
Se K Se Se Se Se Se Se Se K Se Se, ×1, 24.39, +116.0
Se Se Se K Se Se K Se Se Se Se Se, ×1, 26.09, +83.9, left the framework
Se K Se Se Se Se Se Se Se Se K Se, ×1, 25.22, +70.1, left the framework
Se Se Se K K Se Se Se Se Se Se Se, ×1, 27.08, +105.2, left the framework
Se Se Se Se K Se Se Se Se Se K Se, ×1, 25.18, +42.1, left the framework
Se K Se K Se Se Se Se Se Se Se Se, ×1, 25.45, +85.8, left the framework
Se Se Se Se Se K Se Se Se Se Se K, ×1, 25.44, +41.9, left the framework
Se Se Se Se Se Se K Se Se Se K Se, ×1, 25.05, +74.5, left the framework
Se Se K Se Se Se Se K Se Se Se Se, ×1, 24.68, +75.2, left the framework
K Se Se Se Se Se Se Se Se Se Se K, ×1, 25.30, +21.2, left the framework
Se Se K Se Se Se Se Se Se K Se Se, ×1, 26.29, +102.2, left the framework
Se K Se Se Se Se Se K Se Se Se Se, ×1, 26.02, +30.3, left the framework
Se Se K K Se Se Se Se Se Se Se Se, ×1, 27.39, +86.6, left the framework
Se Se Se Se Se Se K K Se Se Se Se, ×1, 26.05, +58.7, left the framework
Se Se K Se Se Se Se Se Se Se K Se, ×1, 25.14, +82.4, left the framework
Se Se Se Se K Se Se K Se Se Se Se, ×1, 27.12, +93.3, left the framework
K Se Se K Se Se Se Se Se Se Se Se, ×1, 24.85, +76.9, left the framework
Se Se Se Se Se Se Se K K Se Se Se, ×1, 26.16, +52.6, left the framework
K Se Se Se Se Se Se Se Se Se K Se, ×1, 24.78, +21.0, left the framework
Se Se K Se Se Se Se Se Se Se Se K, ×1, 24.82, +21.3, left the framework
Se Se Se Se Se K Se K Se Se Se Se, ×1, 26.51, +75.9, left the framework
K Se Se Se Se Se Se Se Se K Se Se, ×1, 24.80, +76.6, left the framework
Se Se Se K Se Se Se Se K Se Se Se, ×1, 24.88, +142.6, left the framework
Se Se Se Se Se K Se Se Se K Se Se, ×1, 25.66, +123.0, left the framework
K Se Se Se Se Se Se K Se Se Se Se, ×1, 25.65, +78.7, left the framework
Se Se Se Se Se Se Se Se K Se K Se, ×1, 25.61, +53.4, left the framework
Se Se Se Se Se Se K Se Se Se Se K, ×1, 24.64, +40.7, left the framework
Se Se Se Se Se K Se Se Se Se K Se, ×1, 26.04, +44.7, left the framework
Se Se Se Se Se Se Se Se K K Se Se, ×1, 25.70, +78.4, left the framework
Se Se Se Se K Se Se Se Se Se Se K, ×1, 26.59, +70.7, left the framework
Se K Se Se Se Se Se Se Se Se Se K, ×1, 25.09, +60.9, left the framework
Se Se Se K Se K Se Se Se Se Se Se, ×1, 26.10, +94.5, left the framework

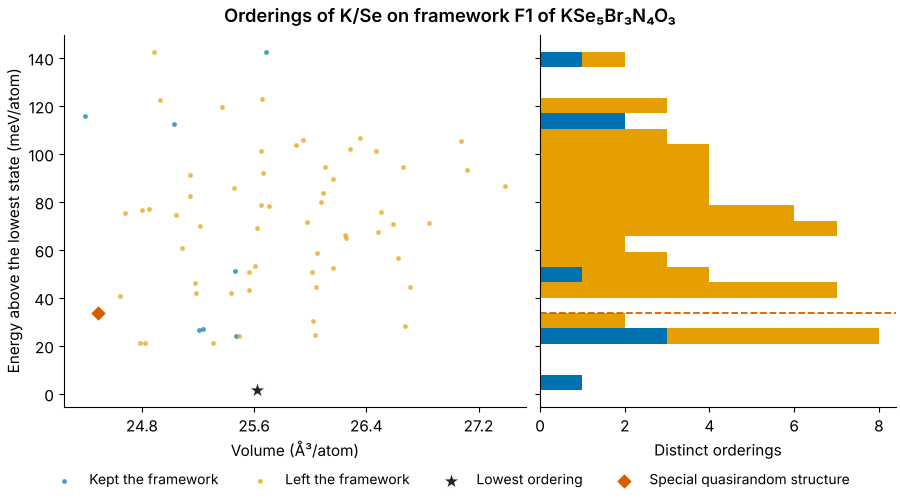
The 66 distinct orderings of K/Se in the 32-atom cell of framework F1 lie from +1.6 to +142.6 meV/atom once relaxed. The special quasirandom structure lies at +33.8. The mean over all arrangements is +70.5. In 58 the atoms left the framework.
